# Growing a film: the amorphous limit and substrates: Na3Li3In3Ga3Cu4C4, polymorph S1

The nominal charges in Na3Li3In3Ga3Cu4C4 are Na +1, Li +1, In +1, Ga +1, Cu +1 and C -4.

Five copies of S1, of 120 atoms each, were melted in the learned potential at 1600 K, which is superheated and no melting point, and held there for 8 ps. Each liquid was relaxed as it stood, and also cooled from 1200 to 320 K at 27.5 K/ps and then relaxed.

To melt it, the crystal was expanded and heated in steps. The slowest element's mean square displacement in each step, as the median of the five, and then in each held liquid over its second half:
```
1200 K  2.99 Å²
1600 K  7.05 Å²
in the liquids: 9.7 5.1 5.1 6.5 11.6 Å²
```

Energies in meV/atom at 0 K. Strongest Bragg peak (S1 has 0.53; above 0.5 not counted as a glass). Share of the nominal anions bonded to another one.
```
melt  quench   E - E(S1)  V/V(S1)  Bragg peak  paired anions
   1  at once      +74.2     1.03        0.12           1.00
   2  at once      +66.3     1.04        0.11           1.00
   3  at once      +87.8     1.04        0.07           1.00
   4  at once      +67.4     1.02        0.10           1.00
   5  at once      +99.0     1.04        0.07           1.00
   1  cooled       +51.2     1.02        0.09           1.00
   2  cooled       +55.3     1.03        0.06           1.00
   3  cooled       +49.2     1.00        0.10           1.00
   4  cooled       +48.0     1.01        0.09           1.00
   5  cooled       +59.3     1.02        0.07           1.00
at once: 5 glasses, lowest +66.3, mean +78.9, standard deviation 14.1
cooled: 5 glasses, lowest +48.0, mean +52.6, standard deviation 4.7
```

The samples are small and were cooled in picoseconds, so a real amorphous film would lie lower, and the limit is an upper bound. The standard deviation is between melts, and leaves out the error of the potential. Only lattices were compared, with nothing calculated of the interface or of reactions at it. Matches in large cells often arise by chance.

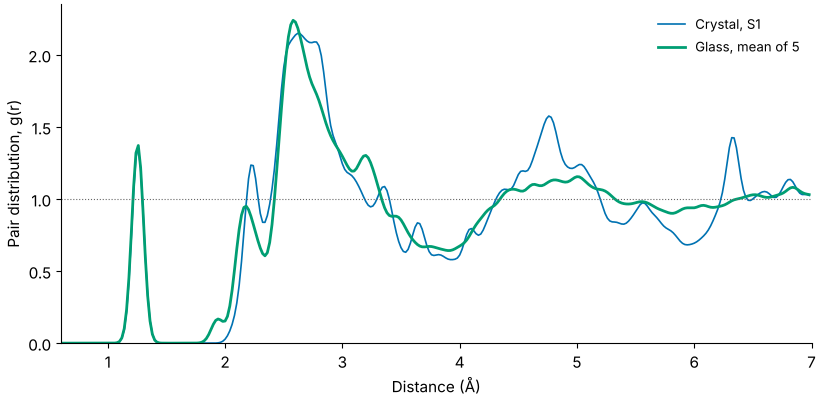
The pair distribution of all atoms in S1 and in the cooled glasses, broadened by 0.05 Å.

Each close polymorph's matches follow. Planes are indexed in the conventional cell on the first line, and a positive strain stretches the film.

```
S1: P1, a b c 6.302 9.293 17.653, angles 92.2 97.0 101.7, from DFT
substrate  face        film plane  cells, film:substrate  area (Å²)  film's strains (%)
LiF        (0 0 1)     (0 1 0)                      1:14      110.7  +1.24 -0.95
Pt         (1 1 1)     (0 0 1)                      2:17      113.6  +1.07 -2.00
Al2O3      (0 0 0 1)   (0 0 1)                       2:6      117.2  +2.57 -0.37
MgO        (1 1 0)     (0 0 1)                       2:9      111.5  +0.20 -2.94
substrates that match: 4 of 29
```

```
S7: P1, a b c 6.326 9.341 17.601, angles 92.0 96.7 102.2, from DFT
substrate  face        film plane  cells, film:substrate  area (Å²)  film's strains (%)
LiF        (0 0 1)     (0 1 0)                      1:14      110.7  +1.57 -1.42
Al2O3      (0 0 0 1)   (0 0 1)                       2:6      117.2  +2.46 -0.95
Pt         (1 1 1)     (0 0 1)                      2:17      113.6  +0.90 -2.51
Au         (1 1 1)     (0 0 1)                      2:16      116.6  +2.52 -1.49
MgO        (1 1 0)     (0 0 1)                       2:9      111.5  -0.50 -2.94
substrates that match: 5 of 29
```

```
F1: P1, a b c 6.310 9.313 17.462, angles 92.2 98.0 102.2, from DFT, at this ordering's positions with shared sites taken as one
substrate  face        film plane  cells, film:substrate  area (Å²)  film's strains (%)
LiF        (0 0 1)     (0 1 0)                      1:14      110.7  +1.86 -0.38
Pt         (1 1 1)     (0 0 1)                      2:17      113.6  +1.12 -2.22
AlN        (0 0 0 1)   (0 1 -1)                     1:14      116.6  -0.31 -2.26
Al2O3      (0 0 0 1)   (0 0 1)                       2:6      117.2  +2.69 -0.66
MgO        (1 1 0)     (0 0 1)                       2:9      111.5  -0.20 -2.73
Au         (1 1 1)     (0 0 1)                      2:16      116.6  +2.85 -1.30
substrates that match: 6 of 29
```

```
F1-15: P1, a b c 6.289 9.502 17.464, angles 91.5 96.7 104.1, from DFT
substrate  face        film plane  cells, film:substrate  area (Å²)  film's strains (%)
Au         (1 1 1)     (0 0 1)                      2:16      116.6  +0.55 +0.07
AlN        (0 0 0 1)   (0 0 1)                      2:14      116.6  +2.02 -1.38
SiC        (0 0 0 1)   (0 0 1)                      2:14      114.6  +1.12 -2.26
LiF        (0 0 1)     (0 1 0)                      1:14      110.7  +2.31 -0.78
substrates that match: 4 of 29
```

```
F1-11: P1, a b c 6.308 9.351 17.420, angles 92.3 96.7 103.1, from DFT
substrate  face        film plane  cells, film:substrate  area (Å²)  film's strains (%)
Au         (1 1 1)     (0 0 1)                      2:16      116.6  +1.98 -0.44
MgO        (1 1 0)     (0 0 1)                       2:9      111.5  -0.44 -2.47
LiF        (0 0 1)     (0 1 0)                      1:14      110.7  +2.48 -0.99
AlN        (0 0 0 1)   (0 1 -1)                     1:14      116.6  +0.19 -2.80
Pt         (1 1 1)     (0 0 1)                      2:17      113.6  +1.78 -2.83
SiC        (0 0 0 1)   (0 0 1)                      2:14      114.6  +2.65 -2.85
substrates that match: 6 of 29
```

```
S13: P1, a b c 6.326 9.382 17.517, angles 92.2 97.0 102.5, from DFT
substrate  face        film plane  cells, film:substrate  area (Å²)  film's strains (%)
LiF        (0 0 1)     (0 1 0)                      1:14      110.7  +1.79 -1.09
Au         (1 1 1)     (0 0 1)                      2:16      116.6  +1.99 -1.29
Al2O3      (0 0 0 1)   (0 0 1)                       2:6      117.2  +2.38 -1.18
Pt         (1 1 1)     (0 0 1)                      2:17      113.6  +1.07 -2.98
substrates that match: 4 of 29
```

```
S16: P1, a b c 6.358 9.333 17.387, angles 91.9 97.8 100.8, from DFT
substrate  face        film plane  cells, film:substrate  area (Å²)  film's strains (%)
Al2O3      (0 0 0 1)   (0 0 1)                       2:6      117.2  +1.80 -1.21
LiF        (0 0 1)     (0 1 0)                      1:14      110.7  +2.30 -1.19
Pt         (1 1 1)     (0 0 1)                      2:17      113.6  +0.16 -2.68
substrates that match: 3 of 29
```

```
S11: P1, a b c 6.365 9.355 17.505, angles 92.6 95.4 102.2, from DFT
substrate  face        film plane  cells, film:substrate  area (Å²)  film's strains (%)
Al2O3      (0 0 0 1)   (0 0 1)                       2:6      117.2  +2.22 -1.50
Au         (1 1 1)     (0 0 1)                      2:16      116.6  +2.26 -2.02
Pt         (1 1 1)     (0 0 1)                      2:17      113.6  +0.28 -2.67
LiF        (0 0 1)     (0 1 0)                      1:14      110.7  +2.72 -2.83
substrates that match: 4 of 29
```

```
S12: P1, a b c 6.369 9.430 17.408, angles 91.7 97.4 102.1, from DFT
substrate  face        film plane  cells, film:substrate  area (Å²)  film's strains (%)
Al2O3      (0 0 0 1)   (0 0 1)                       2:6      117.2  +1.40 -1.59
LiF        (0 0 1)     (0 1 0)                      1:14      110.7  +2.21 -1.47
Au         (1 1 1)     (0 0 1)                      2:16      116.6  +1.71 -2.38
substrates that match: 3 of 29
```

Those substrates' conventional cells, in Å, as relaxed in r²SCAN+rVV10:
```
LiF      Fm-3m     3.977 3.977 3.977
Pt       Fm-3m     3.929 3.929 3.929
Al2O3    R-3c      4.750 4.750 12.962
MgO      Fm-3m     4.187 4.187 4.187
Au       Fm-3m     4.103 4.103 4.103
AlN      P6_3mc    3.101 3.101 4.969
SiC      P6_3mc    3.074 3.074 10.063
```
